# Polymorphs under pressure: Sr3Sn2Mo7O28, polymorph F1

DFT here is VASP in r²SCAN+rVV10.

The nominal charges in Sr3Sn2Mo7O28 are Sr +2, Sn +4, Mo +6 and O -2.

## The polymorphs of Sr3Sn2Mo7O28 under pressure

Pressure favours the denser polymorph, since its free energy rises at a rate equal to its volume. All are counted from F1, which has the lowest free energy at 300 K among those calculated in DFT, though it need not have the lowest static energy. To first order, one that lies ΔF above it and differs in volume by ΔV overtakes it at P = −ΔF/ΔV, where one GPa times one Å³ is 6.2415 meV. The static energy ΔE gives a second estimate, without vibrations or the orderings' entropy.

No new runs are needed for this. A static energy is that of the polymorph's lowest state, as it was relaxed for the ranking in r²SCAN+rVV10, with no spin–orbit coupling, and a volume is the mean over its states by their shares at 300 K. The free energies are those of the polymorphs' ranking, which adds the learned potential's harmonic vibrations and the orderings' entropy to DFT's energies. A relaxation settles a volume only roughly, so a ΔV within a chosen 0.5%, here 0.064 Å³/atom, is taken to leave the crossing unresolved.

| polymorph | volume (Å³/atom) | ΔV (Å³/atom) | ΔF at 300 K (meV/atom) | static ΔE (meV/atom) | crossing at 300 K (GPa) | static crossing (GPa) |
| --- | --- | --- | --- | --- | --- | --- |
| F1 | 12.829 | 0.000 | 0.00 | 0.00 | — | — |
| S37 | 16.589 | +3.760 | +12.80 | +23.12 | none | none |
| S33 | 16.626 | +3.797 | +14.62 | +25.90 | none | none |
| S45 | 16.477 | +3.648 | +14.98 | +25.36 | none | none |
| S62 | 16.100 | +3.271 | +16.62 | +28.05 | none | none |
| S57 | 16.565 | +3.736 | +17.89 | +29.43 | none | none |
| S71 | 16.271 | +3.442 | +18.57 | +28.97 | none | none |
| S44 | 13.501 | +0.672 | +19.58 | +21.27 | none | none |

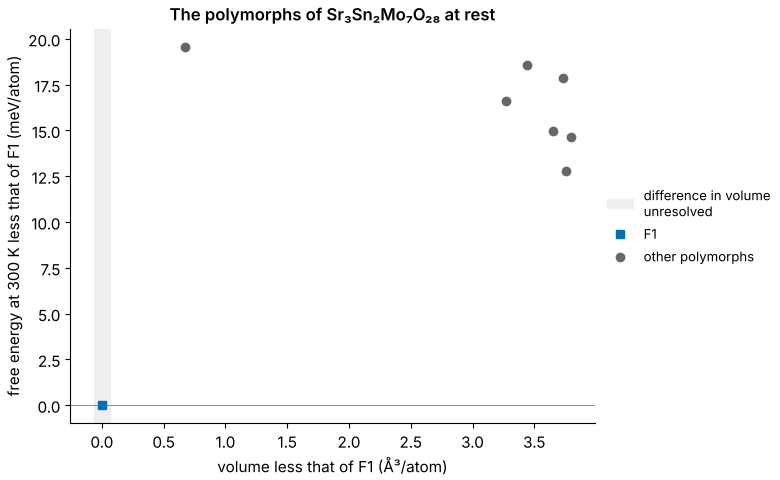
Each polymorph's free energy at 300 K against its static volume, both counted from those of F1. Pressure favours the points to the left.

First order neglects that two polymorphs may compress differently, so it holds only at a pressure that is small beside the bulk modulus. That of F1's main ordering is 104.9 GPa, and the order is followed to a fifth of it, 21.0 GPa. No polymorph that is more than 0.5% denser overtakes F1 at 300 K up to 21.0 GPa.

### How far to trust it

The thermal terms are the learned potential's and harmonic, which is poor for a polymorph with soft modes, and nothing here measures their error. The volumes are static ones at rest, so thermal expansion is left out. Only polymorphs that were calculated in DFT are compared, so a denser one that is high at rest would be missed, and so would decomposition into other compounds.
